# The electronic properties of each polymorph of K16CaPb11Br32O4

The nominal charges in K16CaPb11Br32O4 are K +1, Ca +2, Pb +2, Br -1 and O -2. A search with a learned interatomic potential found its low states, of which a few were chosen to stand for the rest. The states were relaxed in DFT (VASP 6.6.1, r²SCAN+rVV10, PAW, a cutoff of 600 eV, no spin-orbit coupling and no U), keeping their symmetry. They were picked by the potential's energies, as the lowest states of the close polymorphs and of some unlike ones, with samples of the orderings, so some low states are left out. The relaxations used a coarser k-mesh than the final energies and bands. A structure is given by its space group, its conventional cell in Å and degrees, and one atom of each site, with its Wyckoff position and fractional coordinates. Wave vectors and meshes refer to the primitive cell that was calculated, which isn't always the one printed. An atom's neighbours are those within 1.2 times the distance of its nearest, with each distance scaled by the two atoms' covalent radii, and any within the sum of those radii.

The states, with their space group (at a looser tolerance than in the listed structures), their energy in meV per atom above the lowest in DFT and in the learned potential, their volume in Å³/atom, and their r²SCAN+rVV10 gap in eV:
F1-1 (one ordering of polymorph F1), P1: 0.0, 0.0, 32.11, 3.69 (5.39 in the hybrid)
F1-40 (an ordering of polymorph F1), P1: +3.0, +4.0, 31.65, 3.50 (5.19 in the hybrid)
F1-201 (an ordering of polymorph F1), P1: +7.7, +6.9, 32.13, 3.25 (4.94 in the hybrid)
F3-1 (one ordering of polymorph F3), P1: +10.8, +10.0, 32.76, 3.34 (5.01 in the hybrid)
F2-1 (one ordering of polymorph F2), P1: +11.3, +7.8, 33.89, 3.76 (5.46 in the hybrid)
F3-15 (an ordering of polymorph F3), P1: +11.9, +12.3, 32.41, 3.40 (5.08 in the hybrid)
S242 (an ordered state), P1: +12.0, +10.6, 33.16, 3.63 (5.33 in the hybrid)
F1-711 (an ordering of polymorph F1), P1: +12.3, +10.7, 32.47, 3.34 (5.02 in the hybrid)
S274 (an ordered state), P1: +13.1, +11.6, 33.09, 3.40 (5.09 in the hybrid)
S232 (an ordered state), P1: +13.1, +10.2, 33.36, 3.68 (5.37 in the hybrid)
F2-5 (an ordering of polymorph F2), P1: +14.1, +10.5, 33.84, 3.69 (5.39 in the hybrid)
F3-36 (an ordering of polymorph F3), P1: +15.3, +13.8, 32.81, 3.41 (5.09 in the hybrid)
F2-23 (an ordering of polymorph F2), P1: +17.8, +14.4, 33.91, 3.19 (4.87 in the hybrid)
F3-219 (an ordering of polymorph F3), P1: +18.3, +19.4, 32.48, 3.40 (5.11 in the hybrid)
S682 (an ordered state), P1: +19.4, +16.2, 34.01, 3.73 (5.42 in the hybrid)
F2-136 (an ordering of polymorph F2), Cm: +23.2, +20.1, 33.93, 3.30 (4.99 in the hybrid)
S1656 (an ordered state), P1: +23.7, +23.5, 32.39, 3.47 (5.11 in the hybrid)
S2336 (an ordered state), P1: +39.1, +34.7, 34.85, 3.89 (5.69 in the hybrid)
F1-SQS (a special quasirandom structure of polymorph F1), P1: +82.4, +84.9, 32.51, 1.30 (3.08 in the hybrid)
The hybrid's share of exact exchange is 1/ε∞. For S232, S682, S1656, S2336, F1-201, F1-711, F1-40, F2-1, F2-23, F2-5, F2-136, F3-1, F3-36, F3-219, F3-15, S242 and S274 it was taken from another low structure's ε∞. Any other ordering takes its framework's.

The polymorphs in DFT, with the static energy of the lowest state calculated for each, in meV per atom above the lowest of all and then against the competing mixture:
F1: 0.0, +33.7
F3: +10.8, +44.6
F2: +11.3, +45.0
S242: +12.0, +45.8
S274: +13.1, +46.9
S232: +13.1, +46.9
S682: +19.4, +53.1
S1656: +23.7, +57.4
S2336: +39.1, +72.8
In static DFT K16CaPb11Br32O4 lies 33.7 meV/atom above CaO, Pb3Br2O2, KBr and KPb2Br5, which are DFT's lowest mixture of the solids that the potential put in a mixture at any temperature. With the potential's free energies shifted by DFT, the lowest polymorph with DFT and its free energy above the products in meV per atom are F1 at +31.8 at 100 K, F1 at +27.5 at 300 K, F1 at +24.6 at 450 K, F1 at +22.4 at 600 K and F1 at +17.6 at 900 K. On that basis, at 100 and 300 K K16CaPb11Br32O4 is unstable, and would split into CaO, KBr, KPb2Br5 and Pb3Br2O2; at 450, 600 and 900 K it is unstable, and would split into CaO, KBr, KPbBr3 and Pb3Br2O2.

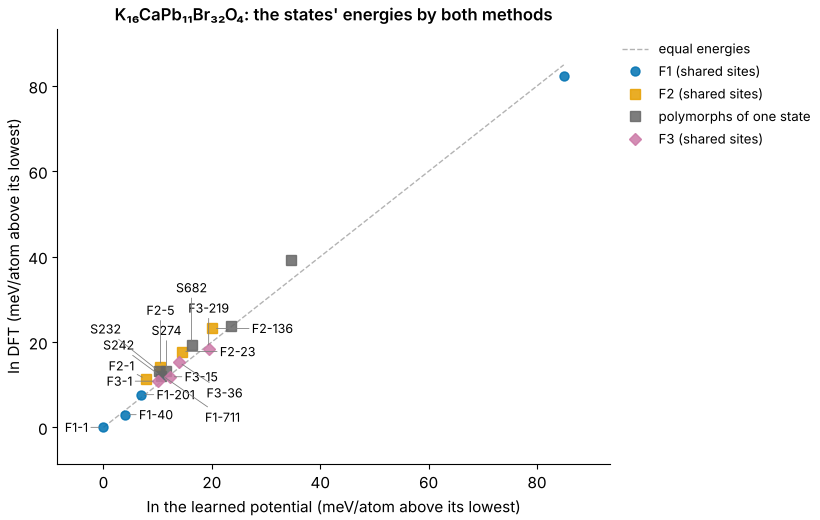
The static energies of the 19 states relaxed in r²SCAN+rVV10 against the learned potential's, by polymorph. Both put F1-1 lowest. After a common shift the two differ by 1.8 meV/atom, as a root mean square.

## Each polymorph's properties

Each polymorph has its own properties, averaged over its own orderings and no others. An ordering's share is the potential's, for all the orderings that it stands for, times the Boltzmann factor of what DFT changes in the energy of its cell. Where one ordering's DFT energy is rough, its polymorph keeps the potential's shares, and DFT moves no weight. An error of 1 meV per atom in a large cell is several kT, so DFT's shares can fall on one ordering by chance, and the average under the potential's own shares follows in brackets. The spread is that over the orderings. The polymorphs' properties are for static structures, with no thermal expansion and no shift of the gap by vibrations.

Polymorph F1 at 100 K: F1-1 100%. That is 1.0 effective orderings, and DFT moved 0.1% of the weight.
volume: 32.11 Å³/atom, spread 0.02 (32.11)
r²SCAN+rVV10 gap: 3.688 eV, spread 0.007 (3.689)
r²SCAN+rVV10 direct gap: 3.707 eV, spread 0.006 (3.707)
gap in the hybrid: 5.395 eV, spread 0.007 (5.395)
mean inverse hole mass: 0.34 per electron mass, spread 0.01 (0.34)
mean inverse electron mass: 0.41 per electron mass, spread 0.00 (0.41)
framework's ε∞: 3.46

Polymorph F1 at 200 K: F1-1 94%, F1-40 5.8%. That is 1.1 effective orderings, and DFT moved 5.7% of the weight.
volume: 32.08 Å³/atom, spread 0.11 (32.11)
r²SCAN+rVV10 gap: 3.677 eV, spread 0.045 (3.688)
r²SCAN+rVV10 direct gap: 3.697 eV, spread 0.042 (3.707)
gap in the hybrid: 5.383 eV, spread 0.048 (5.394)
mean inverse hole mass: 0.35 per electron mass, spread 0.04 (0.34)
mean inverse electron mass: 0.41 per electron mass, spread 0.00 (0.41)
framework's ε∞: 3.46, over 94% of the weight

Polymorph F1 at 300 K: F1-1 77%, F1-40 23%. That is 1.6 effective orderings, and DFT moved 20% of the weight.
volume: 32.00 Å³/atom, spread 0.19 (32.10)
r²SCAN+rVV10 gap: 3.644 eV, spread 0.081 (3.684)
r²SCAN+rVV10 direct gap: 3.666 eV, spread 0.075 (3.703)
gap in the hybrid: 5.348 eV, spread 0.087 (5.390)
mean inverse hole mass: 0.38 per electron mass, spread 0.07 (0.35)
mean inverse electron mass: 0.41 per electron mass, spread 0.00 (0.41)
framework's ε∞: 3.46, over 77% of the weight

Polymorph F1 at 450 K: F1-40 55%, F1-1 45%. That is 2.0 effective orderings, and DFT moved 36% of the weight.
volume: 31.86 Å³/atom, spread 0.23 (32.03)
r²SCAN+rVV10 gap: 3.582 eV, spread 0.098 (3.646)
r²SCAN+rVV10 direct gap: 3.609 eV, spread 0.090 (3.667)
gap in the hybrid: 5.281 eV, spread 0.104 (5.349)
mean inverse hole mass: 0.43 per electron mass, spread 0.08 (0.37)
mean inverse electron mass: 0.41 per electron mass, spread 0.02 (0.41)
framework's ε∞: 3.46, over 45% of the weight

Polymorph F1 at 600 K: F1-40 73%, F1-1 25%, F1-201 2.5%. That is 1.7 effective orderings, and DFT moved 33% of the weight.
volume: 31.77 Å³/atom, spread 0.21 (31.94)
r²SCAN+rVV10 gap: 3.537 eV, spread 0.095 (3.552)
r²SCAN+rVV10 direct gap: 3.566 eV, spread 0.091 (3.576)
gap in the hybrid: 5.233 eV, spread 0.100 (5.251)
mean inverse hole mass: 0.45 per electron mass, spread 0.09 (0.37)
mean inverse electron mass: 0.42 per electron mass, spread 0.07 (0.47)
framework's ε∞: 3.46, over 25% of the weight

Polymorph F1 at 750 K: F1-40 77%, F1-1 14%, F1-201 8.2%. That is 1.6 effective orderings, and DFT moved 33% of the weight.
volume: 31.76 Å³/atom, spread 0.21 (31.94)
r²SCAN+rVV10 gap: 3.501 eV, spread 0.103 (3.457)
r²SCAN+rVV10 direct gap: 3.530 eV, spread 0.103 (3.481)
gap in the hybrid: 5.196 eV, spread 0.107 (5.152)
mean inverse hole mass: 0.44 per electron mass, spread 0.12 (0.33)
mean inverse electron mass: 0.44 per electron mass, spread 0.13 (0.54)
framework's ε∞: 3.46, over 14% of the weight

Polymorph F1 at 900 K: F1-40 71%, F1-201 16%, F1-1 8.6%, F1-711 4.0%. That is 1.9 effective orderings, and DFT moved 35% of the weight.
volume: 31.80 Å³/atom, spread 0.25 (32.02)
r²SCAN+rVV10 gap: 3.465 eV, spread 0.116 (3.396)
r²SCAN+rVV10 direct gap: 3.494 eV, spread 0.120 (3.419)
gap in the hybrid: 5.159 eV, spread 0.119 (5.088)
mean inverse hole mass: 0.41 per electron mass, spread 0.16 (0.29)
mean inverse electron mass: 0.49 per electron mass, spread 0.17 (0.60)
framework's ε∞: 3.46, over 8.6% of the weight

Polymorph F1 at 1050 K: F1-40 60%, F1-201 24%, F1-711 10%, F1-1 5.3%. That is 2.3 effective orderings, and DFT moved 34% of the weight.
volume: 31.87 Å³/atom, spread 0.29 (32.10)
r²SCAN+rVV10 gap: 3.429 eV, spread 0.123 (3.362)
r²SCAN+rVV10 direct gap: 3.456 eV, spread 0.129 (3.384)
gap in the hybrid: 5.122 eV, spread 0.126 (5.052)
mean inverse hole mass: 0.37 per electron mass, spread 0.18 (0.25)
mean inverse electron mass: 0.53 per electron mass, spread 0.20 (0.62)
framework's ε∞: 3.46, over 5.3% of the weight

Polymorph F1 at 1200 K: F1-40 48%, F1-201 29%, F1-711 20%, F1-1 3.3%. That is 2.8 effective orderings, and DFT moved 29% of the weight.
volume: 31.97 Å³/atom, spread 0.33 (32.18)
r²SCAN+rVV10 gap: 3.398 eV, spread 0.121 (3.345)
r²SCAN+rVV10 direct gap: 3.424 eV, spread 0.128 (3.367)
gap in the hybrid: 5.089 eV, spread 0.124 (5.034)
mean inverse hole mass: 0.32 per electron mass, spread 0.18 (0.23)
mean inverse electron mass: 0.56 per electron mass, spread 0.20 (0.62)
framework's ε∞: 3.46, over 3.3% of the weight

Polymorph F1 at 1500 K: F1-711 44%, F1-201 29%, F1-40 26%, F1-1 1.3%. That is 2.9 effective orderings, and DFT moved 19% of the weight.
volume: 32.15 Å³/atom, spread 0.33 (32.29)
r²SCAN+rVV10 gap: 3.358 eV, spread 0.101 (3.332)
r²SCAN+rVV10 direct gap: 3.381 eV, spread 0.107 (3.354)
gap in the hybrid: 5.047 eV, spread 0.103 (5.019)
mean inverse hole mass: 0.26 per electron mass, spread 0.16 (0.22)
mean inverse electron mass: 0.59 per electron mass, spread 0.19 (0.60)
framework's ε∞: 3.46, over 1.3% of the weight

Polymorph F1 at 1800 K: F1-711 64%, F1-201 22%, F1-40 14%. That is 2.1 effective orderings, and DFT moved 12% of the weight.
volume: 32.28 Å³/atom, spread 0.29 (32.36)
r²SCAN+rVV10 gap: 3.341 eV, spread 0.077 (3.331)
r²SCAN+rVV10 direct gap: 3.364 eV, spread 0.082 (3.353)
gap in the hybrid: 5.028 eV, spread 0.078 (5.017)
mean inverse hole mass: 0.23 per electron mass, spread 0.12 (0.21)
mean inverse electron mass: 0.58 per electron mass, spread 0.16 (0.58)
framework's ε∞: 3.46, over 0.5% of the weight

Polymorph F3 at 100 K: F3-15 63%, F3-1 37%. That is 1.9 effective orderings, and DFT moved 63% of the weight.
volume: 32.54 Å³/atom, spread 0.17 (32.76)
r²SCAN+rVV10 gap: 3.379 eV, spread 0.028 (3.343)
r²SCAN+rVV10 direct gap: 3.418 eV, spread 0.020 (3.444)
gap in the hybrid: 5.057 eV, spread 0.035 (5.012)
mean inverse hole mass: 0.18 per electron mass, spread 0.17 (0.40)
mean inverse electron mass: 0.41 per electron mass, spread 0.29 (0.79)

Polymorph F3 at 200 K: F3-15 74%, F3-1 26%. That is 1.6 effective orderings, and DFT moved 72% of the weight.
volume: 32.50 Å³/atom, spread 0.15 (32.75)
r²SCAN+rVV10 gap: 3.385 eV, spread 0.025 (3.344)
r²SCAN+rVV10 direct gap: 3.413 eV, spread 0.018 (3.443)
gap in the hybrid: 5.065 eV, spread 0.032 (5.013)
mean inverse hole mass: 0.14 per electron mass, spread 0.15 (0.39)
mean inverse electron mass: 0.34 per electron mass, spread 0.26 (0.77)

Polymorph F3 at 300 K: F3-15 85%, F3-1 15%. That is 1.4 effective orderings, and DFT moved 67% of the weight.
volume: 32.46 Å³/atom, spread 0.13 (32.70)
r²SCAN+rVV10 gap: 3.391 eV, spread 0.020 (3.353)
r²SCAN+rVV10 direct gap: 3.409 eV, spread 0.015 (3.436)
gap in the hybrid: 5.072 eV, spread 0.026 (5.025)
mean inverse hole mass: 0.10 per electron mass, spread 0.13 (0.34)
mean inverse electron mass: 0.28 per electron mass, spread 0.22 (0.68)

Polymorph F3 at 450 K: F3-15 90%, F3-1 9.3%. That is 1.2 effective orderings, and DFT moved 40% of the weight.
volume: 32.44 Å³/atom, spread 0.10 (32.59)
r²SCAN+rVV10 gap: 3.395 eV, spread 0.017 (3.375)
r²SCAN+rVV10 direct gap: 3.406 eV, spread 0.012 (3.421)
gap in the hybrid: 5.077 eV, spread 0.021 (5.051)
mean inverse hole mass: 0.08 per electron mass, spread 0.10 (0.21)
mean inverse electron mass: 0.25 per electron mass, spread 0.18 (0.48)

Polymorph F3 at 600 K: F3-15 88%, F3-1 6.8%, F3-219 3.6%, F3-36 1.5%. That is 1.3 effective orderings, and DFT moved 28% of the weight.
volume: 32.44 Å³/atom, spread 0.10 (32.54)
r²SCAN+rVV10 gap: 3.396 eV, spread 0.014 (3.387)
r²SCAN+rVV10 direct gap: 3.405 eV, spread 0.010 (3.413)
gap in the hybrid: 5.080 eV, spread 0.019 (5.067)
mean inverse hole mass: 0.08 per electron mass, spread 0.09 (0.14)
mean inverse electron mass: 0.24 per electron mass, spread 0.16 (0.38)

Polymorph F3 at 750 K: F3-15 79%, F3-219 13%, F3-1 5.1%, F3-36 3.5%. That is 1.6 effective orderings, and DFT moved 25% of the weight.
volume: 32.45 Å³/atom, spread 0.10 (32.54)
r²SCAN+rVV10 gap: 3.398 eV, spread 0.013 (3.393)
r²SCAN+rVV10 direct gap: 3.405 eV, spread 0.009 (3.409)
gap in the hybrid: 5.083 eV, spread 0.018 (5.075)
mean inverse hole mass: 0.08 per electron mass, spread 0.08 (0.11)
mean inverse electron mass: 0.26 per electron mass, spread 0.16 (0.36)

Polymorph F3 at 900 K: F3-15 63%, F3-219 28%, F3-36 5.4%, F3-1 3.7%. That is 2.1 effective orderings, and DFT moved 23% of the weight.
volume: 32.46 Å³/atom, spread 0.11 (32.55)
r²SCAN+rVV10 gap: 3.399 eV, spread 0.011 (3.397)
r²SCAN+rVV10 direct gap: 3.406 eV, spread 0.008 (3.408)
gap in the hybrid: 5.087 eV, spread 0.018 (5.081)
mean inverse hole mass: 0.08 per electron mass, spread 0.07 (0.10)
mean inverse electron mass: 0.30 per electron mass, spread 0.16 (0.36)

Polymorph F3 at 1050 K: F3-15 46%, F3-219 45%, F3-36 6.4%, F3-1 2.5%. That is 2.4 effective orderings, and DFT moved 21% of the weight.
volume: 32.48 Å³/atom, spread 0.11 (32.55)
r²SCAN+rVV10 gap: 3.401 eV, spread 0.009 (3.399)
r²SCAN+rVV10 direct gap: 3.407 eV, spread 0.007 (3.407)
gap in the hybrid: 5.092 eV, spread 0.017 (5.086)
mean inverse hole mass: 0.08 per electron mass, spread 0.06 (0.09)
mean inverse electron mass: 0.33 per electron mass, spread 0.15 (0.38)

Polymorph F3 at 1200 K: F3-219 59%, F3-15 32%, F3-36 6.5%, F3-1 1.6%. That is 2.2 effective orderings, and DFT moved 18% of the weight.
volume: 32.49 Å³/atom, spread 0.10 (32.54)
r²SCAN+rVV10 gap: 3.402 eV, spread 0.008 (3.401)
r²SCAN+rVV10 direct gap: 3.407 eV, spread 0.006 (3.408)
gap in the hybrid: 5.096 eV, spread 0.015 (5.091)
mean inverse hole mass: 0.09 per electron mass, spread 0.05 (0.09)
mean inverse electron mass: 0.36 per electron mass, spread 0.13 (0.39)

Polymorph F3 at 1500 K: F3-219 79%, F3-15 16%, F3-36 5.2%. That is 1.6 effective orderings, and DFT moved 13% of the weight.
volume: 32.49 Å³/atom, spread 0.08 (32.53)
r²SCAN+rVV10 gap: 3.403 eV, spread 0.005 (3.403)
r²SCAN+rVV10 direct gap: 3.408 eV, spread 0.004 (3.408)
gap in the hybrid: 5.101 eV, spread 0.011 (5.098)
mean inverse hole mass: 0.09 per electron mass, spread 0.03 (0.09)
mean inverse electron mass: 0.40 per electron mass, spread 0.10 (0.41)

Polymorph F3 at 1800 K: F3-219 88%, F3-15 7.7%, F3-36 3.7%. That is 1.3 effective orderings, and DFT moved 7.7% of the weight.
volume: 32.49 Å³/atom, spread 0.07 (32.51)
r²SCAN+rVV10 gap: 3.404 eV, spread 0.004 (3.404)
r²SCAN+rVV10 direct gap: 3.409 eV, spread 0.003 (3.409)
gap in the hybrid: 5.103 eV, spread 0.009 (5.101)
mean inverse hole mass: 0.09 per electron mass, spread 0.02 (0.09)
mean inverse electron mass: 0.41 per electron mass, spread 0.07 (0.42)

Polymorph F2 at 100 K: F2-1 100%. That is 1.0 effective orderings, and the weights are the potential's.
volume: 33.89 Å³/atom
r²SCAN+rVV10 gap: 3.764 eV, spread 0.000 (3.764)
r²SCAN+rVV10 direct gap: 3.788 eV, spread 0.000 (3.788)
gap in the hybrid: 5.458 eV, spread 0.000 (5.458)
mean inverse hole mass: 0.10 per electron mass
mean inverse electron mass: 0.86 per electron mass, spread 0.00 (0.86)

Polymorph F2 at 200 K: F2-1 100%. That is 1.0 effective orderings, and DFT moved under 0.05% of the weight.
volume: 33.89 Å³/atom, spread 0.00 (33.89)
r²SCAN+rVV10 gap: 3.764 eV, spread 0.002 (3.764)
r²SCAN+rVV10 direct gap: 3.788 eV, spread 0.002 (3.788)
gap in the hybrid: 5.458 eV, spread 0.002 (5.458)
mean inverse hole mass: 0.10 per electron mass, spread 0.00 (0.10)
mean inverse electron mass: 0.86 per electron mass, spread 0.01 (0.86)

Polymorph F2 at 300 K: F2-1 99%. That is 1.0 effective orderings, and DFT moved 0.2% of the weight.
volume: 33.89 Å³/atom, spread 0.00 (33.89)
r²SCAN+rVV10 gap: 3.763 eV, spread 0.007 (3.763)
r²SCAN+rVV10 direct gap: 3.788 eV, spread 0.008 (3.788)
gap in the hybrid: 5.457 eV, spread 0.007 (5.457)
mean inverse hole mass: 0.10 per electron mass, spread 0.00 (0.10)
mean inverse electron mass: 0.86 per electron mass, spread 0.03 (0.86)

Polymorph F2 at 450 K: F2-1 95%, F2-5 5.1%. That is 1.1 effective orderings, and DFT moved 0.9% of the weight.
volume: 33.88 Å³/atom, spread 0.01 (33.88)
r²SCAN+rVV10 gap: 3.758 eV, spread 0.035 (3.758)
r²SCAN+rVV10 direct gap: 3.783 eV, spread 0.037 (3.782)
gap in the hybrid: 5.453 eV, spread 0.036 (5.452)
mean inverse hole mass: 0.09 per electron mass, spread 0.01 (0.09)
mean inverse electron mass: 0.84 per electron mass, spread 0.07 (0.84)

Polymorph F2 at 600 K: F2-1 85%, F2-5 12%, F2-23 3.0%. That is 1.4 effective orderings, and DFT moved 1.5% of the weight.
volume: 33.88 Å³/atom, spread 0.02 (33.88)
r²SCAN+rVV10 gap: 3.738 eV, spread 0.100 (3.740)
r²SCAN+rVV10 direct gap: 3.761 eV, spread 0.103 (3.763)
gap in the hybrid: 5.431 eV, spread 0.102 (5.433)
mean inverse hole mass: 0.09 per electron mass, spread 0.01 (0.09)
mean inverse electron mass: 0.81 per electron mass, spread 0.12 (0.81)

Polymorph F2 at 750 K: F2-1 69%, F2-5 19%, F2-23 11%. That is 1.9 effective orderings, and DFT moved 2.0% of the weight.
volume: 33.88 Å³/atom, spread 0.02 (33.88)
r²SCAN+rVV10 gap: 3.683 eV, spread 0.180 (3.691)
r²SCAN+rVV10 direct gap: 3.704 eV, spread 0.187 (3.712)
gap in the hybrid: 5.375 eV, spread 0.185 (5.384)
mean inverse hole mass: 0.09 per electron mass, spread 0.02 (0.09)
mean inverse electron mass: 0.75 per electron mass, spread 0.16 (0.75)

Polymorph F2 at 900 K: F2-1 51%, F2-23 23%, F2-5 22%, F2-136 4.2%. That is 2.8 effective orderings, and DFT moved 3.2% of the weight.
volume: 33.88 Å³/atom, spread 0.03 (33.88)
r²SCAN+rVV10 gap: 3.598 eV, spread 0.240 (3.613)
r²SCAN+rVV10 direct gap: 3.615 eV, spread 0.249 (3.631)
gap in the hybrid: 5.288 eV, spread 0.247 (5.304)
mean inverse hole mass: 0.09 per electron mass, spread 0.02 (0.09)
mean inverse electron mass: 0.68 per electron mass, spread 0.18 (0.69)

Polymorph F2 at 1050 K: F2-1 35%, F2-23 33%, F2-5 20%, F2-136 12%. That is 3.5 effective orderings, and DFT moved 4.1% of the weight.
volume: 33.89 Å³/atom, spread 0.03 (33.89)
r²SCAN+rVV10 gap: 3.504 eV, spread 0.261 (3.523)
r²SCAN+rVV10 direct gap: 3.518 eV, spread 0.271 (3.537)
gap in the hybrid: 5.193 eV, spread 0.267 (5.212)
mean inverse hole mass: 0.09 per electron mass, spread 0.03 (0.09)
mean inverse electron mass: 0.61 per electron mass, spread 0.18 (0.62)

Polymorph F2 at 1200 K: F2-23 37%, F2-136 24%, F2-1 22%, F2-5 16%. That is 3.7 effective orderings, and DFT moved 4.1% of the weight.
volume: 33.90 Å³/atom, spread 0.03 (33.89)
r²SCAN+rVV10 gap: 3.425 eV, spread 0.248 (3.443)
r²SCAN+rVV10 direct gap: 3.435 eV, spread 0.257 (3.454)
gap in the hybrid: 5.114 eV, spread 0.254 (5.132)
mean inverse hole mass: 0.10 per electron mass, spread 0.03 (0.09)
mean inverse electron mass: 0.55 per electron mass, spread 0.17 (0.56)

Polymorph F2 at 1500 K: F2-136 53%, F2-23 31%, F2-5 8.4%, F2-1 8.0%. That is 2.6 effective orderings, and DFT moved 3.9% of the weight.
volume: 33.91 Å³/atom, spread 0.03 (33.91)
r²SCAN+rVV10 gap: 3.335 eV, spread 0.181 (3.344)
r²SCAN+rVV10 direct gap: 3.340 eV, spread 0.187 (3.349)
gap in the hybrid: 5.026 eV, spread 0.184 (5.034)
mean inverse hole mass: 0.11 per electron mass, spread 0.03 (0.11)
mean inverse electron mass: 0.47 per electron mass, spread 0.12 (0.48)

Polymorph F2 at 1800 K: F2-136 75%, F2-23 19%, F2-5 3.8%, F2-1 2.8%. That is 1.7 effective orderings, and DFT moved 2.4% of the weight.
volume: 33.92 Å³/atom, spread 0.02 (33.92)
r²SCAN+rVV10 gap: 3.305 eV, spread 0.119 (3.308)
r²SCAN+rVV10 direct gap: 3.307 eV, spread 0.123 (3.310)
gap in the hybrid: 4.998 eV, spread 0.122 (5.001)
mean inverse hole mass: 0.13 per electron mass, spread 0.02 (0.12)
mean inverse electron mass: 0.43 per electron mass, spread 0.08 (0.44)

Polymorph S242, which is taken as one ordered structure:
volume: 33.16 Å³/atom
r²SCAN+rVV10 gap: 3.633 eV
r²SCAN+rVV10 direct gap: 3.634 eV
gap in the hybrid: 5.327 eV
mean inverse hole mass: 0.23 per electron mass
mean inverse electron mass: 0.17 per electron mass

Polymorph S274, which is taken as one ordered structure:
volume: 33.09 Å³/atom
r²SCAN+rVV10 gap: 3.403 eV
r²SCAN+rVV10 direct gap: 3.439 eV
gap in the hybrid: 5.089 eV
mean inverse hole mass: 0.10 per electron mass
mean inverse electron mass: 0.29 per electron mass

Polymorph S232, which is taken as one ordered structure:
volume: 33.36 Å³/atom
r²SCAN+rVV10 gap: 3.677 eV
r²SCAN+rVV10 direct gap: 3.687 eV
gap in the hybrid: 5.368 eV
mean inverse hole mass: 0.13 per electron mass
mean inverse electron mass: 0.20 per electron mass

Polymorph S682, which is taken as one ordered structure:
volume: 34.01 Å³/atom
r²SCAN+rVV10 gap: 3.728 eV
r²SCAN+rVV10 direct gap: 3.810 eV
gap in the hybrid: 5.424 eV
mean inverse hole mass: 0.13 per electron mass
mean inverse electron mass: 1.14 per electron mass

Polymorph S1656, which is taken as one ordered structure:
volume: 32.39 Å³/atom
r²SCAN+rVV10 gap: 3.468 eV
r²SCAN+rVV10 direct gap: 3.599 eV
gap in the hybrid: 5.105 eV
mean inverse hole mass: 0.33 per electron mass
mean inverse electron mass: 1.47 per electron mass

Polymorph S2336, which is taken as one ordered structure:
volume: 34.85 Å³/atom
r²SCAN+rVV10 gap: 3.894 eV
r²SCAN+rVV10 direct gap: 3.938 eV
gap in the hybrid: 5.686 eV
mean inverse hole mass: 0.05 per electron mass
mean inverse electron mass: 1.56 per electron mass

The average r²SCAN+rVV10 gap of polymorph F1 at 300 K, as each ordering's share times its value:
F1-1: 0.7712 × 3.689 = 2.8446
F1-40: 0.2288 × 3.496 = 0.7998
The sum is 3.6444 over shares of 1.0000, which gives 3.644 eV.

The average r²SCAN+rVV10 gap of polymorph F1 at 900 K, as each ordering's share times its value:
F1-40: 0.7095 × 3.496 = 2.4801
F1-201: 0.1642 × 3.247 = 0.5331
F1-1: 0.0861 × 3.689 = 0.3175
F1-711: 0.0403 × 3.337 = 0.1344
The sum is 3.4652 over shares of 1.0001, which gives 3.465 eV.

The average r²SCAN+rVV10 gap of polymorph F2 at 300 K, as each ordering's share times its value:
F2-1: 0.9912 × 3.764 = 3.7306
F2-5: 0.0088 × 3.695 = 0.0324
The sum is 3.7630 over shares of 1.0000, which gives 3.763 eV.

The average r²SCAN+rVV10 gap of polymorph F2 at 900 K, as each ordering's share times its value:
F2-1: 0.5115 × 3.764 = 1.9251
F2-23: 0.2293 × 3.191 = 0.7318
F2-5: 0.2171 × 3.695 = 0.8021
F2-136: 0.0421 × 3.296 = 0.1387
The sum is 3.5977 over shares of 1.0000, which gives 3.598 eV.

The average r²SCAN+rVV10 gap of polymorph F3 at 300 K, as each ordering's share times its value:
F3-15: 0.8469 × 3.400 = 2.8794
F3-1: 0.1527 × 3.343 = 0.5105
The sum is 3.3899 over shares of 0.9996, which gives 3.391 eV.

The average r²SCAN+rVV10 gap of polymorph F3 at 900 K, as each ordering's share times its value:
F3-15: 0.6311 × 3.400 = 2.1457
F3-219: 0.2784 × 3.404 = 0.9477
F3-36: 0.0539 × 3.406 = 0.1836
F3-1: 0.0366 × 3.343 = 0.1223
The sum is 3.3993 over shares of 1.0000, which gives 3.399 eV.

The mean density of states of polymorph F1 at 300 K, per eV and atom, every 0.2 eV from -8 eV, with each ordering's valence top or Fermi level at 0:
0.00 0.00 0.00 0.16 0.40 0.49 0.29 0.04 0.00 0.01 0.13 0.16 0.01 0.00 0.00 0.00 0.00 0.00 0.00 0.00 0.00 0.00 0.00 0.05 0.33 0.44 0.50 0.81 0.91 0.98 1.06 1.24 1.43 1.64 1.79 1.71 1.48 1.14 0.72 0.45 0.19 0.01 0.00 0.00 0.00 0.00 0.00 0.00 0.00 0.00 0.00 0.00 0.00 0.00 0.00 0.00 0.00 0.01 0.12 0.37 0.46 0.55 0.55 0.53 0.49 0.45 0.31 0.27 0.38 0.45 0.31 0.32 0.45 0.61 0.64 0.60 0.72 0.77

The mean density of states of polymorph F1 at 900 K, per eV and atom, every 0.2 eV from -8 eV, with each ordering's valence top or Fermi level at 0:
0.00 0.00 0.01 0.24 0.38 0.43 0.30 0.04 0.01 0.02 0.15 0.13 0.00 0.00 0.00 0.00 0.00 0.00 0.00 0.00 0.00 0.00 0.00 0.07 0.31 0.48 0.62 0.75 0.88 0.98 1.09 1.21 1.43 1.66 1.77 1.64 1.41 1.20 0.71 0.47 0.20 0.01 0.00 0.00 0.00 0.00 0.00 0.00 0.00 0.00 0.00 0.00 0.00 0.00 0.00 0.00 0.01 0.07 0.24 0.39 0.44 0.49 0.52 0.51 0.46 0.39 0.29 0.33 0.44 0.36 0.30 0.38 0.46 0.61 0.62 0.60 0.68 0.74

The mean density of states of polymorph F2 at 300 K, per eV and atom, every 0.2 eV from -8 eV, with each ordering's valence top or Fermi level at 0:
0.00 0.00 0.00 0.00 0.15 0.77 0.17 0.02 0.14 0.14 0.06 0.25 0.03 0.00 0.00 0.00 0.00 0.00 0.00 0.00 0.00 0.00 0.00 0.00 0.00 0.12 0.48 0.87 0.56 0.59 1.00 1.31 1.37 1.49 1.75 2.06 1.95 1.39 0.84 0.75 0.32 0.02 0.00 0.00 0.00 0.00 0.00 0.00 0.00 0.00 0.00 0.00 0.00 0.00 0.00 0.00 0.00 0.00 0.01 0.09 0.29 0.59 0.74 0.74 0.56 0.50 0.45 0.12 0.08 0.25 0.34 0.36 0.48 0.55 0.62 0.69 0.80 0.83

The mean density of states of polymorph F2 at 900 K, per eV and atom, every 0.2 eV from -8 eV, with each ordering's valence top or Fermi level at 0:
0.00 0.00 0.10 0.13 0.17 0.59 0.14 0.02 0.14 0.19 0.09 0.15 0.02 0.00 0.00 0.00 0.00 0.00 0.00 0.00 0.00 0.00 0.00 0.06 0.14 0.26 0.52 0.80 0.69 0.78 1.08 1.37 1.48 1.65 1.76 1.92 1.72 1.12 0.62 0.58 0.30 0.02 0.00 0.00 0.00 0.00 0.00 0.00 0.00 0.00 0.00 0.00 0.00 0.00 0.00 0.00 0.04 0.05 0.09 0.23 0.37 0.56 0.66 0.67 0.54 0.47 0.37 0.17 0.16 0.29 0.37 0.39 0.50 0.58 0.66 0.75 0.80

The mean density of states of polymorph F3 at 300 K, per eV and atom, every 0.2 eV from -8 eV, with each ordering's valence top or Fermi level at 0:
0.00 0.00 0.04 0.29 0.47 0.29 0.28 0.04 0.03 0.17 0.11 0.00 0.00 0.00 0.00 0.00 0.00 0.00 0.00 0.00 0.00 0.00 0.01 0.20 0.39 0.38 0.59 0.69 0.77 0.83 1.05 1.28 1.52 1.74 1.91 1.91 1.42 0.94 0.67 0.37 0.18 0.01 0.00 0.00 0.00 0.00 0.00 0.00 0.00 0.00 0.00 0.00 0.00 0.00 0.00 0.00 0.01 0.09 0.15 0.36 0.47 0.55 0.60 0.55 0.51 0.33 0.22 0.32 0.35 0.42 0.48 0.52 0.42 0.47 0.59 0.67 0.75 0.77

The mean density of states of polymorph F3 at 900 K, per eV and atom, every 0.2 eV from -8 eV, with each ordering's valence top or Fermi level at 0:
0.00 0.00 0.02 0.23 0.47 0.34 0.27 0.07 0.05 0.14 0.12 0.01 0.00 0.00 0.00 0.00 0.00 0.00 0.00 0.00 0.00 0.00 0.01 0.15 0.35 0.39 0.58 0.68 0.79 0.85 1.03 1.26 1.48 1.68 1.86 1.87 1.50 1.04 0.71 0.43 0.21 0.02 0.00 0.00 0.00 0.00 0.00 0.00 0.00 0.00 0.00 0.00 0.00 0.00 0.00 0.00 0.01 0.11 0.15 0.32 0.45 0.53 0.58 0.57 0.51 0.38 0.27 0.31 0.36 0.41 0.48 0.51 0.41 0.45 0.54 0.66 0.74 0.76

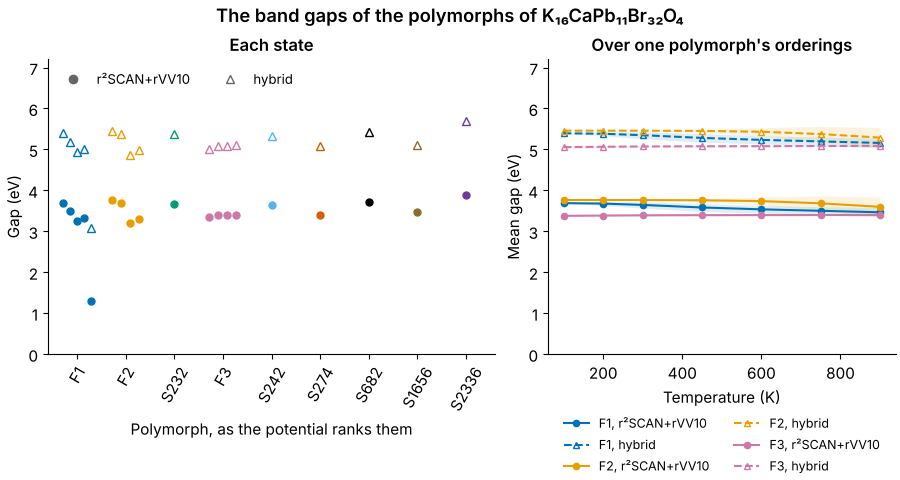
Left, the gaps of each polymorph's states that have DFT, with the hybrid's as triangles; in r²SCAN+rVV10 F1 has 1.30 to 3.69 eV, counting the cell that began quasirandom. Right, each polymorph with shared sites averaged over its own static orderings alone, with their spread shaded. In r²SCAN+rVV10 F1 has 3.64 eV at 300 K and 3.46 at 900 K; F2 has 3.76 eV at 300 K and 3.60 at 900 K; F3 has 3.39 eV at 300 K and 3.40 at 900 K.

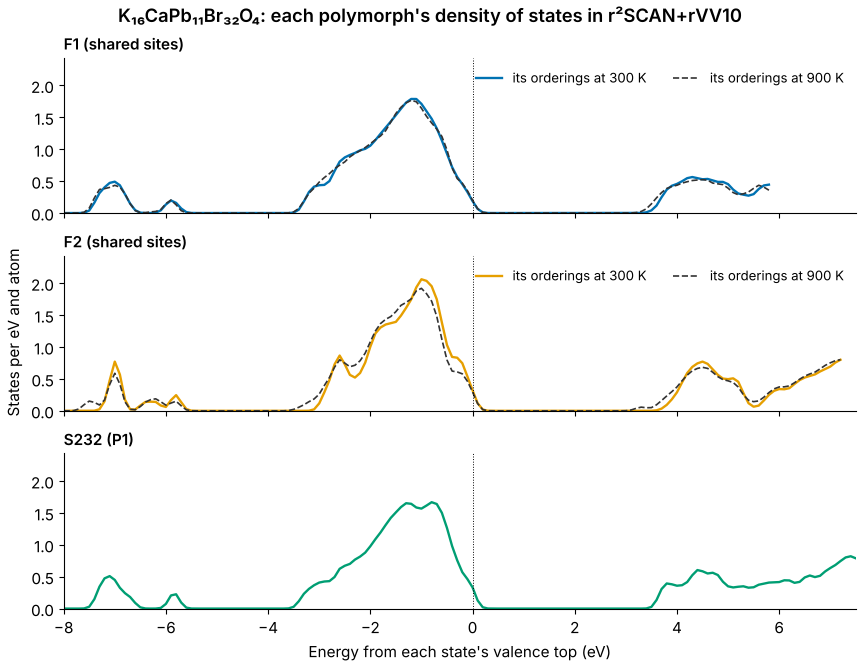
The density of states of F1, F2 and S232, the lowest 3 polymorphs in the potential at 300 K that have DFT. F1 and F2 are each averaged over its own static orderings, as weighted at 300 and 900 K. Each state's valence top is put at 0, and each is smeared by 0.1 eV.
